# Permittivity and Born charges: Y2V4Cu3O16, polymorph S4

The nominal charges in Y2V4Cu3O16 are Y +3, V +5, Cu +2 and O -2.

## The electrons' response

A steady field polarises the electrons while the nuclei stay where they are. Density-functional perturbation theory gives that response, local fields included, here in HSE06 in our DFT code, starting from a mesh of 3×3×2 k-points. The cell is the one that was relaxed for the vibrations, in r²SCAN+rVV10 with a Hubbard U of 3.47 eV on Cu, and the axes are its Cartesian ones. The gap in this run is 3.06 eV.

It printed the following, with the sites numbered from 0 in the order O1, O2, O3, O4, O5, O6, O7, O8, O9, O10, O11, O12, O13, O14, O15, O16, V1, V2, V3, V4, Cu1, Cu2, Cu3, Y1, Y2.

```
  ε∞ (high-frequency dielectric tensor):
        4.498818     0.038198     0.092438
        0.038199     4.333999    -0.002688
        0.092444    -0.002655     4.653626
  Born effective charges Z* (e; rows j = field, columns β = displacement):
    site 0:
        -2.67327    1.28675   -0.47401
         1.68454   -2.65957    0.16401
        -0.54404    0.27541   -1.20704
    site 1:
        -1.60916   -0.56394    0.46156
        -0.64978   -3.12736    0.76154
         0.55022    0.61572   -1.43268
    site 2:
        -1.99810    0.01375    1.16648
        -0.07316   -1.44554   -0.34913
         1.28295   -0.22909   -3.38513
    site 3:
        -3.02659   -0.49681   -1.34353
        -0.53916   -1.63124   -0.35347
        -1.37123   -0.45114   -2.33503
    site 4:
        -1.04437    0.31229    0.27504
         0.17354   -1.07127   -0.79801
         0.38942   -0.77247   -3.17438
    site 5:
        -1.54762   -0.96099    0.58124
        -0.91080   -3.12758    0.89172
         0.58734    0.82537   -1.44800
    site 6:
        -3.22983    1.49008   -0.49163
         1.29591   -2.27770   -0.11123
        -0.28460    0.10860   -1.42910
    site 7:
        -1.75989   -0.68239   -1.48782
        -0.51495   -1.27518   -0.53416
        -1.40298   -0.77368   -2.65134
    site 8:
        -2.08138    0.04154    1.27258
        -0.09308   -1.47290   -0.35720
         1.15874   -0.30884   -3.44310
    site 9:
        -2.94908   -0.54150   -1.35238
        -0.70498   -1.91941   -0.40576
        -1.41418   -0.47468   -2.23492
    site 10:
        -1.66702   -0.03790    0.78002
        -0.19968   -1.01187   -0.39066
         0.83217   -0.36868   -3.33349
    site 11:
        -2.16130   -1.09248   -1.02053
        -0.97807   -1.97282   -0.51233
        -0.92815   -0.64606   -2.61743
    site 12:
        -1.92922   -0.65425    0.71490
        -0.63418   -2.75126    0.88291
         0.97594    1.04946   -2.15424
    site 13:
        -1.80584   -0.66043    0.60868
        -0.70022   -2.99430    0.87215
         0.82485    1.03504   -2.11126
    site 14:
        -2.92383    1.15391   -0.55452
         1.20886   -1.89583    0.35605
        -0.64965    0.38061   -1.29851
    site 15:
        -2.42358    1.24727   -0.36160
         1.29641   -2.41080    0.05483
        -0.39651    0.30760   -1.54537
    site 16:
         4.59139    0.27024    0.10178
         0.37572    4.51084   -0.02004
         0.06058   -0.16038    4.39055
    site 17:
         4.32033    0.25092    0.20715
        -0.07107    4.82608   -0.23917
         0.10791   -0.00844    4.40140
    site 18:
         4.40670   -0.21368    0.56483
        -0.03370    4.23774    0.19135
        -0.01499   -0.13279    4.82039
    site 19:
         5.05782   -0.44037    0.23600
         0.07587    4.04520   -0.13224
        -0.28956   -0.18589    4.89220
    site 20:
         2.47203    0.42534    0.54524
         0.17885    2.92599   -0.06853
         0.57990   -0.01956    2.27938
    site 21:
         2.06933    0.00147   -0.47852
         0.60654    1.08086    0.05873
         0.09373    0.50874    3.10694
    site 22:
         2.78827   -0.16189    0.25017
        -0.50259    2.80760    0.06229
        -0.17152   -0.24422    2.42157
    site 23:
         4.53017   -0.06251   -0.15199
        -0.16829    4.26122    0.05813
        -0.00049   -0.16324    4.77668
    site 24:
         4.59403    0.07556   -0.04915
        -0.12251    4.34913   -0.08178
         0.02413   -0.16738    4.71192
  Z* charge neutrality: 2.557e-4 e pre-enforcement
```

The principal values of the electronic permittivity ε∞ are 4.324, 4.465 and 4.697, with a mean of 4.495. Their square roots, 2.079, 2.113 and 2.167, are the refractive indices well below the gap and above the vibrations.

The log of the vibrations tells of the spins and the U.

With spin, this code has no perturbation theory for an electric field in r²SCAN, so that is in the hybrid HSE06, without a U, on the same structure and in the same spin order.

## Born charges

A Born charge Z*(αβ) is the dipole along α that appears for each Å that the atom moves along β, which is also the force along β in a field along α. The charges have to sum to zero over the cell. Our DFT code's raw ones missed that by 0.00026 e, which it took off itself. The printed tensors come to the following in e, for one atom of each site:

| Site | Atoms | Mean | Principal values of the symmetric part |
| --- | --- | --- | --- |
| O1 | 1 | -2.180 | -4.24 -1.35 -0.95 |
| O2 | 1 | -2.056 | -3.65 -1.53 -0.99 |
| O3 | 1 | -2.276 | -4.12 -1.54 -1.17 |
| O4 | 1 | -2.331 | -4.25 -1.47 -1.28 |
| O5 | 1 | -1.763 | -3.50 -1.05 -0.75 |
| O6 | 1 | -2.041 | -3.98 -1.23 -0.91 |
| O7 | 1 | -2.312 | -4.26 -1.57 -1.11 |
| O8 | 1 | -1.895 | -4.00 -1.01 -0.67 |
| O9 | 1 | -2.332 | -4.18 -1.60 -1.21 |
| O10 | 1 | -2.368 | -4.27 -1.67 -1.16 |
| O11 | 1 | -2.004 | -3.70 -1.47 -0.85 |
| O12 | 1 | -2.251 | -4.01 -1.77 -0.98 |
| O13 | 1 | -2.278 | -3.98 -1.69 -1.16 |
| O14 | 1 | -2.304 | -4.02 -1.67 -1.22 |
| O15 | 1 | -2.039 | -3.89 -1.14 -1.09 |
| O16 | 1 | -2.127 | -3.76 -1.52 -1.10 |
| V1 | 1 | 4.498 | 4.16 4.45 4.88 |
| V2 | 1 | 4.516 | 4.17 4.52 4.86 |
| V3 | 1 | 4.488 | 4.13 4.38 4.96 |
| V4 | 1 | 4.665 | 3.98 4.92 5.09 |
| Cu1 | 1 | 2.559 | 1.76 2.76 3.16 |
| Cu2 | 1 | 2.086 | 0.95 2.14 3.17 |
| Cu3 | 1 | 2.672 | 2.39 2.48 3.14 |
| Y1 | 1 | 4.523 | 4.21 4.56 4.80 |
| Y2 | 1 | 4.552 | 4.31 4.60 4.75 |

The mean Born charges are -2.16 on O (nominally -2), +4.54 on V (nominally +5), +2.44 on Cu (nominally +2) and +4.54 on Y (nominally +3). A Born charge differs from the ion's own charge because electrons shift along the bonds as their lengths change. The nominal charges are only those assumed for the formula, and needn't be the ions' own.

## The lattice's part

In a slow field the ions move too, along the modes that were calculated for the vibrations at Γ. A mode with the mass-weighted eigenvector e has the dipole p(α) = Σ Z*(αβ) e(β)/√m, summed over the atoms, and adds 4π(e²/4πε₀) p(α) p(β)/(V ω²) to the permittivity, where e²/4πε₀ = 14.400 eV Å.

For the mode that adds most, at 68 cm⁻¹ (A), |p|² is 0.08152 e²/amu, ω² is 0.01722 eV/Å²/amu and V is 290.28 Å³. So it adds 4π × 14.400 × 0.08152/(290.28 × 0.01722) = 2.950 to the trace, or 0.983 to the mean. All the real modes that carry a dipole follow.

| cm⁻¹ | Symmetry | Dipole p (e/√amu) | Δε xx | yy | zz | yz | xz | xy | Mean |
| --- | --- | --- | --- | --- | --- | --- | --- | --- | --- |
| 68.4 | A | -0.2624 0.0996 0.0525 | 2.491 | 0.359 | 0.100 | 0.189 | -0.499 | -0.946 | 0.983 |
| 95.8 | A | -0.0630 0.0082 0.0751 | 0.073 | 0.001 | 0.104 | 0.011 | -0.087 | -0.010 | 0.060 |
| 105.2 | A | -0.0123 0.0295 -0.0080 | 0.002 | 0.013 | 0.001 | -0.004 | 0.002 | -0.006 | 0.006 |
| 109.0 | A | -0.0523 0.0782 -0.1148 | 0.039 | 0.087 | 0.188 | -0.128 | 0.086 | -0.058 | 0.105 |
| 113.7 | A | -0.0916 0.0141 -0.1026 | 0.110 | 0.003 | 0.138 | -0.019 | 0.123 | -0.017 | 0.084 |
| 127.3 | A | -0.0710 -0.0876 0.0956 | 0.053 | 0.080 | 0.096 | -0.088 | -0.071 | 0.065 | 0.076 |
| 133.1 | A | -0.1537 -0.0916 0.1113 | 0.226 | 0.080 | 0.119 | -0.098 | -0.164 | 0.135 | 0.142 |
| 140.0 | A | 0.0572 -0.1026 0.1300 | 0.028 | 0.091 | 0.146 | -0.115 | 0.064 | -0.051 | 0.089 |
| 143.0 | A | 0.3527 -0.0747 0.0684 | 1.031 | 0.046 | 0.039 | -0.042 | 0.200 | -0.218 | 0.372 |
| 148.7 | A | 0.0600 0.0350 -0.0368 | 0.028 | 0.009 | 0.010 | -0.010 | -0.017 | 0.016 | 0.016 |
| 153.9 | A | -0.1734 0.2363 0.0423 | 0.215 | 0.399 | 0.013 | 0.071 | -0.052 | -0.293 | 0.209 |
| 163.8 | A | -0.1835 -0.0360 -0.0817 | 0.213 | 0.008 | 0.042 | 0.019 | 0.095 | 0.042 | 0.088 |
| 167.0 | A | -0.1240 -0.0874 -0.0676 | 0.093 | 0.046 | 0.028 | 0.036 | 0.051 | 0.066 | 0.056 |
| 173.4 | A | 0.1985 0.0098 0.1891 | 0.222 | 0.001 | 0.202 | 0.010 | 0.212 | 0.011 | 0.141 |
| 183.2 | A | -0.5881 -0.2191 0.0234 | 1.747 | 0.242 | 0.003 | -0.026 | -0.069 | 0.651 | 0.664 |
| 188.3 | A | 0.2520 0.1563 -0.0206 | 0.304 | 0.117 | 0.002 | -0.015 | -0.025 | 0.188 | 0.141 |
| 195.9 | A | -0.2100 0.2438 0.0507 | 0.195 | 0.262 | 0.011 | 0.055 | -0.047 | -0.226 | 0.156 |
| 199.0 | A | -0.3590 0.2112 -0.2511 | 0.552 | 0.191 | 0.270 | -0.227 | 0.386 | -0.325 | 0.338 |
| 208.2 | A | 0.2152 0.0908 -0.1948 | 0.181 | 0.032 | 0.148 | -0.069 | -0.164 | 0.076 | 0.121 |
| 213.1 | A | -0.2039 -0.3960 0.5900 | 0.155 | 0.585 | 1.299 | -0.872 | -0.449 | 0.301 | 0.680 |
| 215.9 | A | 0.1971 0.1120 0.0615 | 0.141 | 0.046 | 0.014 | 0.025 | 0.044 | 0.080 | 0.067 |
| 219.6 | A | -0.1253 -0.3321 -0.1466 | 0.055 | 0.388 | 0.076 | 0.171 | 0.065 | 0.146 | 0.173 |
| 226.0 | A | 0.3657 0.0706 -0.0624 | 0.444 | 0.017 | 0.013 | -0.015 | -0.076 | 0.086 | 0.158 |
| 227.6 | A | 0.1204 -0.2397 -0.0295 | 0.047 | 0.188 | 0.003 | 0.023 | -0.012 | -0.094 | 0.079 |
| 241.6 | A | 0.0420 -0.1173 -0.4919 | 0.005 | 0.040 | 0.703 | 0.168 | -0.060 | -0.014 | 0.249 |
| 248.9 | A | -0.3307 -0.1406 -0.0610 | 0.299 | 0.054 | 0.010 | 0.023 | 0.055 | 0.127 | 0.121 |
| 262.7 | A | 0.2652 -0.3750 0.0860 | 0.173 | 0.345 | 0.018 | -0.079 | 0.056 | -0.244 | 0.179 |
| 264.4 | A | 0.0786 0.0348 0.6729 | 0.015 | 0.003 | 1.098 | 0.057 | 0.128 | 0.007 | 0.372 |
| 268.3 | A | 0.0682 0.1119 -0.0205 | 0.011 | 0.030 | 0.001 | -0.005 | -0.003 | 0.018 | 0.014 |
| 279.9 | A | 0.1083 -0.6204 -0.0092 | 0.025 | 0.833 | 0.000 | 0.012 | -0.002 | -0.145 | 0.286 |
| 281.9 | A | 0.1930 -0.3115 0.0917 | 0.079 | 0.207 | 0.018 | -0.061 | 0.038 | -0.128 | 0.101 |
| 285.3 | A | 0.1978 0.1729 0.0466 | 0.081 | 0.062 | 0.005 | 0.017 | 0.019 | 0.071 | 0.049 |
| 292.4 | A | -0.0255 -0.2913 -0.3624 | 0.001 | 0.168 | 0.260 | 0.209 | 0.018 | 0.015 | 0.143 |
| 303.7 | A | 0.1713 -0.0561 0.0465 | 0.054 | 0.006 | 0.004 | -0.005 | 0.015 | -0.018 | 0.021 |
| 309.7 | A | -0.0934 0.1363 0.0064 | 0.015 | 0.033 | 0.000 | 0.002 | -0.001 | -0.022 | 0.016 |
| 312.5 | A | -0.0239 0.1049 0.1510 | 0.001 | 0.019 | 0.040 | 0.027 | -0.006 | -0.004 | 0.020 |
| 332.8 | A | 0.0887 0.0448 -0.2166 | 0.012 | 0.003 | 0.072 | -0.015 | -0.029 | 0.006 | 0.029 |
| 337.5 | A | 0.1113 -0.1570 0.3145 | 0.018 | 0.037 | 0.147 | -0.073 | 0.052 | -0.026 | 0.067 |
| 352.1 | A | -0.3356 -0.0369 -0.1093 | 0.154 | 0.002 | 0.016 | 0.006 | 0.050 | 0.017 | 0.057 |
| 359.6 | A | 0.2946 0.1561 -0.0337 | 0.114 | 0.032 | 0.001 | -0.007 | -0.013 | 0.060 | 0.049 |
| 366.8 | A | -0.2027 0.0539 0.1285 | 0.052 | 0.004 | 0.021 | 0.009 | -0.033 | -0.014 | 0.025 |
| 369.6 | A | 0.1644 -0.0804 0.2596 | 0.034 | 0.008 | 0.084 | -0.026 | 0.053 | -0.016 | 0.042 |
| 385.3 | A | -0.1679 -0.0321 -0.0393 | 0.032 | 0.001 | 0.002 | 0.001 | 0.008 | 0.006 | 0.012 |
| 390.7 | A | 0.2221 0.0571 -0.0112 | 0.055 | 0.004 | 0.000 | -0.001 | -0.003 | 0.014 | 0.020 |
| 409.6 | A | 0.0560 -0.0180 0.3614 | 0.003 | 0.000 | 0.132 | -0.007 | 0.020 | -0.001 | 0.045 |
| 414.7 | A | -0.1169 -0.0330 0.1678 | 0.013 | 0.001 | 0.028 | -0.005 | -0.019 | 0.004 | 0.014 |
| 418.0 | A | 0.0050 -0.0544 0.0374 | 0.000 | 0.003 | 0.001 | -0.002 | 0.000 | 0.000 | 0.001 |
| 430.8 | A | -0.0895 -0.0437 0.2318 | 0.007 | 0.002 | 0.049 | -0.009 | -0.019 | 0.004 | 0.019 |
| 435.6 | A | 0.1178 0.0113 -0.2062 | 0.012 | 0.000 | 0.038 | -0.002 | -0.022 | 0.001 | 0.017 |
| 446.5 | A | -0.0708 0.0909 0.1173 | 0.004 | 0.007 | 0.012 | 0.009 | -0.007 | -0.005 | 0.008 |
| 466.8 | A | 0.1711 0.5226 -0.1505 | 0.023 | 0.212 | 0.018 | -0.061 | -0.020 | 0.070 | 0.084 |
| 481.9 | A | -0.1561 -0.3218 -0.1299 | 0.018 | 0.076 | 0.012 | 0.031 | 0.015 | 0.037 | 0.035 |
| 490.2 | A | 0.3449 -0.2181 -0.2268 | 0.084 | 0.034 | 0.036 | 0.035 | -0.055 | -0.053 | 0.051 |
| 524.5 | A | 0.1026 -0.1378 -0.2601 | 0.006 | 0.012 | 0.042 | 0.022 | -0.016 | -0.009 | 0.020 |
| 547.8 | A | -0.2106 -0.2192 -0.1947 | 0.025 | 0.027 | 0.021 | 0.024 | 0.023 | 0.026 | 0.025 |
| 566.5 | A | 0.3186 -0.1121 -0.2459 | 0.054 | 0.007 | 0.032 | 0.015 | -0.041 | -0.019 | 0.031 |
| 717.9 | A | 0.4672 1.7829 -0.3890 | 0.072 | 1.045 | 0.050 | -0.228 | -0.060 | 0.274 | 0.389 |
| 720.1 | A | 0.8952 0.4195 0.4898 | 0.262 | 0.058 | 0.078 | 0.067 | 0.143 | 0.123 | 0.133 |
| 734.1 | A | 0.9357 -0.4413 -1.5376 | 0.275 | 0.061 | 0.744 | 0.213 | -0.453 | -0.130 | 0.360 |
| 745.7 | A | -1.6409 1.0334 -1.1995 | 0.821 | 0.326 | 0.439 | -0.378 | 0.600 | -0.517 | 0.528 |
| 747.8 | A | -0.7087 -0.0687 0.1467 | 0.152 | 0.001 | 0.007 | -0.003 | -0.032 | 0.015 | 0.053 |
| 763.8 | A | 0.3913 0.8944 0.6575 | 0.044 | 0.232 | 0.126 | 0.171 | 0.075 | 0.102 | 0.134 |
| 769.6 | A | 0.9293 0.2648 -0.8508 | 0.247 | 0.020 | 0.207 | -0.064 | -0.226 | 0.070 | 0.158 |
| 780.3 | A | 0.4911 0.1879 0.1546 | 0.067 | 0.010 | 0.007 | 0.008 | 0.021 | 0.026 | 0.028 |
| 784.1 | A | -0.0124 0.0406 0.9333 | 0.000 | 0.000 | 0.240 | 0.010 | -0.003 | 0.000 | 0.080 |
| 806.4 | A | -0.0960 0.3403 0.3211 | 0.002 | 0.030 | 0.027 | 0.028 | -0.008 | -0.009 | 0.020 |
| 812.0 | A | 0.1859 0.4424 -0.0885 | 0.009 | 0.050 | 0.002 | -0.010 | -0.004 | 0.021 | 0.020 |
| 832.5 | A | -0.3063 0.1374 -0.1369 | 0.023 | 0.005 | 0.005 | -0.005 | 0.010 | -0.010 | 0.011 |
| 849.0 | A | 0.0354 0.1310 -0.0575 | 0.000 | 0.004 | 0.001 | -0.002 | 0.000 | 0.001 | 0.002 |
| 864.1 | A | -0.2185 0.0976 0.2183 | 0.011 | 0.002 | 0.011 | 0.005 | -0.011 | -0.005 | 0.008 |
| 913.0 | A | 0.2170 0.2435 0.6298 | 0.010 | 0.012 | 0.081 | 0.031 | 0.028 | 0.011 | 0.034 |
| 958.8 | A | 0.4327 0.2429 0.5171 | 0.035 | 0.011 | 0.049 | 0.023 | 0.041 | 0.019 | 0.032 |

With ε∞, the static permittivity is:

```
16.657  -0.589   0.009
-0.589  11.766  -0.944
 0.009  -0.944  12.710
```

Its principal values are 11.14, 13.26 and 16.73, with a mean of 13.71, of which the lattice gives 67%. It is the value at fixed cell shape, harmonic and at 0 K.

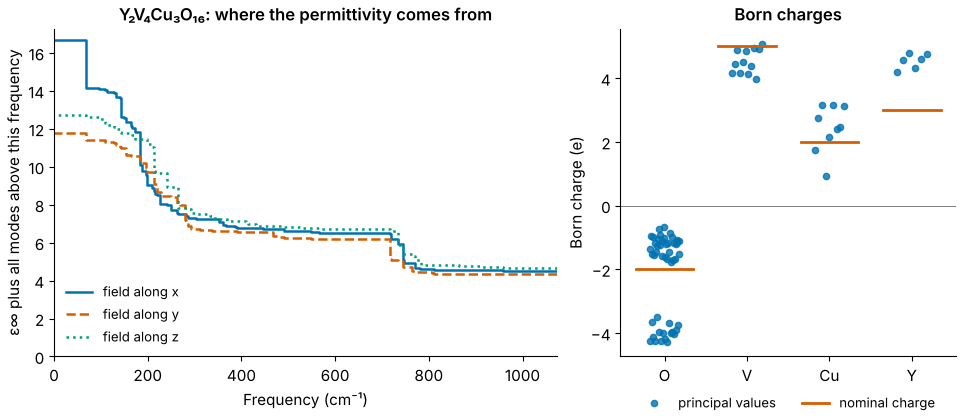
Left: the diagonal entries of the permittivity of polymorph S4 of Y2V4Cu3O16, as ε∞ plus what each real polar mode adds, summed from the highest mode down, so that they reach the static values at zero frequency. Right: the three principal values of the Born charge of each site, by element.

## Longitudinal modes

A long longitudinal wave of polarisation carries its own field, which stiffens it. For a wave along the unit vector q, the dynamical matrix gains 4π(e²/4πε₀) (q·p)(q·p)′/(V q·ε∞·q) between any two polar modes. The table has the polar modes' frequencies in cm⁻¹, in order, without that field and for waves along each axis. A row needn't be one mode throughout, since the field mixes them.

| No field | q along x | q along y | q along z |
| --- | --- | --- | --- |
| 68.4 | 73.6 | 69.4 | 68.7 |
| 95.8 | 96.1 | 95.8 | 96.2 |
| 105.2 | 105.2 | 105.3 | 105.2 |
| 109.0 | 109.1 | 109.4 | 109.6 |
| 113.7 | 114.1 | 113.7 | 114.3 |
| 127.3 | 127.4 | 127.6 | 127.7 |
| 133.1 | 133.7 | 133.5 | 133.7 |
| 140.0 | 140.0 | 140.4 | 140.7 |
| 143.0 | 146.5 | 143.2 | 143.3 |
| 148.7 | 148.9 | 148.7 | 148.7 |
| 153.9 | 155.0 | 156.1 | 154.0 |
| 163.8 | 164.6 | 163.9 | 164.0 |
| 167.0 | 167.4 | 167.3 | 167.1 |
| 173.4 | 174.0 | 173.4 | 174.4 |
| 183.2 | 187.2 | 184.3 | 183.2 |
| 188.3 | 192.4 | 189.0 | 188.3 |
| 195.9 | 196.8 | 197.0 | 196.0 |
| 199.0 | 205.1 | 200.6 | 200.0 |
| 208.2 | 210.5 | 208.4 | 208.6 |
| 213.1 | 214.5 | 215.4 | 215.9 |
| 215.9 | 218.3 | 216.7 | 218.8 |
| 219.6 | 220.9 | 223.9 | 223.4 |
| 226.0 | 227.4 | 226.1 | 226.3 |
| 227.6 | 237.7 | 232.4 | 227.6 |
| 241.6 | 241.7 | 242.2 | 247.6 |
| 248.9 | 255.8 | 249.5 | 249.3 |
| 262.7 | 264.3 | 264.4 | 262.7 |
| 264.4 | 267.7 | 265.6 | 268.3 |
| 268.3 | 271.0 | 268.6 | 279.9 |
| 279.9 | 280.2 | 281.5 | 280.3 |
| 281.9 | 283.5 | 284.9 | 283.4 |
| 285.3 | 291.0 | 290.4 | 285.5 |
| 292.4 | 292.6 | 303.4 | 302.7 |
| 303.7 | 305.9 | 307.5 | 304.7 |
| 309.7 | 310.6 | 311.7 | 309.7 |
| 312.5 | 312.6 | 320.7 | 314.6 |
| 332.8 | 333.1 | 333.0 | 334.0 |
| 337.5 | 338.0 | 339.9 | 343.9 |
| 352.1 | 354.8 | 352.2 | 352.9 |
| 359.6 | 363.0 | 361.1 | 359.7 |
| 366.8 | 368.3 | 367.0 | 367.2 |
| 369.6 | 373.1 | 370.0 | 373.3 |
| 385.3 | 386.4 | 385.4 | 385.4 |
| 390.7 | 394.1 | 390.9 | 390.8 |
| 409.6 | 409.8 | 409.7 | 412.7 |
| 414.7 | 415.3 | 414.7 | 416.7 |
| 418.0 | 418.0 | 418.1 | 418.1 |
| 430.8 | 431.1 | 430.9 | 432.3 |
| 435.6 | 436.1 | 435.6 | 437.9 |
| 446.5 | 446.6 | 446.6 | 447.1 |
| 466.8 | 467.6 | 472.7 | 467.5 |
| 481.9 | 482.4 | 485.3 | 482.4 |
| 490.2 | 493.7 | 492.9 | 491.7 |
| 524.5 | 524.8 | 525.1 | 526.1 |
| 547.8 | 548.7 | 548.9 | 548.6 |
| 566.5 | 568.6 | 566.8 | 567.8 |
| 717.9 | 718.2 | 720.0 | 718.3 |
| 720.1 | 723.4 | 732.2 | 721.0 |
| 734.1 | 736.6 | 738.3 | 740.6 |
| 745.7 | 747.5 | 747.8 | 747.8 |
| 747.8 | 762.1 | 757.9 | 758.5 |
| 763.8 | 765.9 | 769.2 | 766.4 |
| 769.6 | 779.1 | 780.0 | 778.6 |
| 780.3 | 784.1 | 784.1 | 780.6 |
| 784.1 | 806.2 | 802.7 | 805.3 |
| 806.4 | 811.5 | 809.5 | 811.9 |
| 812.0 | 830.3 | 831.9 | 832.0 |
| 832.5 | 848.9 | 848.2 | 848.8 |
| 849.0 | 861.9 | 863.5 | 860.8 |
| 864.1 | 900.1 | 891.2 | 880.7 |
| 913.0 | 921.4 | 921.4 | 935.7 |
| 958.8 | 973.8 | 963.2 | 983.2 |

The Lyddane–Sachs–Teller relation checks the bookkeeping: the product of the squared frequencies with the field, over that without it, has to equal ε(0)/ε∞ along q. Along x the product is 3.703, and 16.657/4.499 = 3.703. Along y the product is 2.715, and 11.766/4.334 = 2.715. Along z the product is 2.731, and 12.710/4.654 = 2.731.

Over all directions the highest polar vibration reaches 994 cm⁻¹, against 959 without the field.

## Error bars

The response was calculated again on the same structure on a mesh of 5×4×2, to see how much rests on the k-points. That run printed:

```
  ε∞ (high-frequency dielectric tensor):
        4.521287     0.040514     0.090710
        0.040514     4.342586    -0.004364
        0.090717    -0.004330     4.657399
  Born effective charges Z* (e; rows j = field, columns β = displacement):
    site 0:
        -2.67190    1.28583   -0.47386
         1.68486   -2.65971    0.16403
        -0.54404    0.27553   -1.20695
    site 1:
        -1.60853   -0.56527    0.46192
        -0.65003   -3.12789    0.76185
         0.55002    0.61589   -1.43263
    site 2:
        -1.99831    0.01406    1.16788
        -0.07317   -1.44556   -0.34893
         1.28292   -0.22916   -3.38529
    site 3:
        -3.02603   -0.49672   -1.34405
        -0.53893   -1.63112   -0.35348
        -1.37126   -0.45104   -2.33495
    site 4:
        -1.04425    0.31261    0.27550
         0.17354   -1.07134   -0.79809
         0.38955   -0.77259   -3.17482
    site 5:
        -1.54671   -0.96166    0.58107
        -0.91053   -3.12741    0.89146
         0.58715    0.82559   -1.44790
    site 6:
        -3.22961    1.49049   -0.49166
         1.29564   -2.27738   -0.11131
        -0.28459    0.10858   -1.42883
    site 7:
        -1.75956   -0.68261   -1.48811
        -0.51480   -1.27516   -0.53411
        -1.40308   -0.77374   -2.65131
    site 8:
        -2.08158    0.04184    1.27366
        -0.09313   -1.47277   -0.35695
         1.15873   -0.30890   -3.44332
    site 9:
        -2.94875   -0.54160   -1.35278
        -0.70491   -1.91938   -0.40585
        -1.41424   -0.47462   -2.23472
    site 10:
        -1.66694   -0.03728    0.78249
        -0.19980   -1.01174   -0.39008
         0.83212   -0.36868   -3.33371
    site 11:
        -2.16115   -1.09236   -1.02037
        -0.97800   -1.97237   -0.51211
        -0.92818   -0.64622   -2.61726
    site 12:
        -1.92914   -0.65482    0.71514
        -0.63422   -2.75132    0.88295
         0.97588    1.04965   -2.15421
    site 13:
        -1.80564   -0.66095    0.60872
        -0.70020   -2.99449    0.87219
         0.82474    1.03521   -2.11120
    site 14:
        -2.92304    1.15331   -0.55473
         1.20882   -1.89560    0.35612
        -0.64969    0.38064   -1.29854
    site 15:
        -2.42270    1.24706   -0.36142
         1.29640   -2.41076    0.05475
        -0.39672    0.30780   -1.54529
    site 16:
         4.58951    0.27029    0.10113
         0.37551    4.51009   -0.02008
         0.06072   -0.16041    4.39068
    site 17:
         4.31798    0.25281    0.20553
        -0.07136    4.82654   -0.23964
         0.10810   -0.00846    4.40149
    site 18:
         4.40488   -0.21338    0.56423
        -0.03390    4.23765    0.19157
        -0.01489   -0.13305    4.82054
    site 19:
         5.05654   -0.44096    0.23424
         0.07590    4.04476   -0.13270
        -0.28945   -0.18594    4.89211
    site 20:
         2.47243    0.42574    0.54581
         0.17897    2.92579   -0.06837
         0.57990   -0.01942    2.27926
    site 21:
         2.06850    0.00183   -0.47871
         0.60639    1.08095    0.05868
         0.09393    0.50865    3.10698
    site 22:
         2.78878   -0.16177    0.24964
        -0.50212    2.80779    0.06193
        -0.17150   -0.24435    2.42143
    site 23:
         4.53064   -0.06211   -0.15209
        -0.16839    4.26126    0.05804
        -0.00031   -0.16335    4.77657
    site 24:
         4.59457    0.07562   -0.04917
        -0.12253    4.34917   -0.08187
         0.02418   -0.16759    4.71188
  Z* charge neutrality: 2.652e-4 e pre-enforcement
```

Its mean ε∞ is 4.5071, and its Born charges differ from the first run's by at most 0.003 e.

The mean of ε∞ is 4.50 ± 0.02. Worked out again, it changes by 0.012 with the field's response from the other k-mesh.

The mean static permittivity is 13.71 ± 0.09. Worked out again, it changes by 0.085 with every frequency raised by 0.40%, as the tests moved the first frozen mode, with its noise added in quadrature; by 0.011 with the field's response from the other k-mesh. In quadrature those give 0.086.

The error bars are numerical, and rounded up. They leave out the functional's own error, which is usually the larger, and all effects of temperature.

```
Our DFT code, HSE06 with spin, ε∞ and the Born charges: 25 atoms (P1 at rest), 3×3×2 k-points, 500 eV, 112 s on one NVIDIA H100 GPU
Our DFT code, HSE06 with spin, ε∞ and the Born charges on the finer mesh: 25 atoms (P1 at rest), 5×4×2 k-points, 500 eV, 3.9 min on one NVIDIA H100 GPU
```

## Limits

The static value is harmonic, at 0 K and fixed cell shape, and leaves out any conduction by ions or electrons.
